# Thermoelectric transport: Sc3Si2As3F32, polymorph S3

The bands are VASP's, in r²SCAN, with a Hubbard U where the polymorph has one.

The nominal charges in Sc3Si2As3F32 are Sc +3, Si +4, As +5 and F -1.

## Thermoelectric transport in Sc3Si2As3F32 (S3)

The values are those of state S3, which stands for the polymorph. The bands, and any rates of scattering, are those of the calculation of the carriers.

### From the bands alone

The Seebeck coefficient S is the mean entropy that a carrier takes with it, over its charge. It depends on how the time between collisions changes with energy, and not on its size, so with few carriers, all of one kind, the bands nearly settle it. Rigid bands are filled to each doping. Two simple models show how much it hangs on the scattering: one time for all carriers, and a rate in proportion to the density of states, as sound waves give. σ/τ is the conductivity for each second of that one time. A mean S is tr(σS)/tr σ, in which each direction counts by its conductivity, so off-diagonal terms can put it outside the three entries shown. The second model's rate can turn the sign of S, which is that model's doing and no prediction. Where heat excites about as many carriers as the doping gives, electrons and holes cancel in S, which then hangs on the gap and on the ratio of their times.

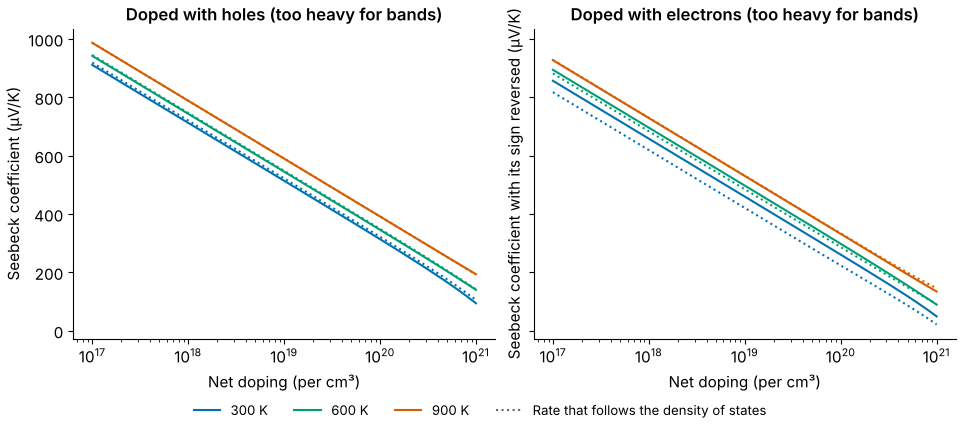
The Seebeck coefficient of Sc3Si2As3F32 (S3) from its bands alone, for grains side by side. Solid lines give every carrier the same time between collisions, and dotted ones a rate of scattering in proportion to the density of states. Where the carriers are too heavy for bands, the values are only formal.

With holes, which are too heavy for band transport, so that these are formal values, BoltzTraP2's sums give the following, with S in μV/K:

| T (K) | Net doping per cm³ | Fermi level into the band (eV) | S xx | S yy | S zz | Mean S | Mean S in the second model | σ/τ (S/(m s)) |
| --- | --- | --- | --- | --- | --- | --- | --- | --- |
| 300 | 10¹⁷ | −0.254 | +908 | +928 | +915 | +911 | +919 | 3.91×10¹³ |
| 300 | 3×10¹⁷ | −0.226 | +813 | +833 | +820 | +816 | +824 | 1.17×10¹⁴ |
| 300 | 10¹⁸ | −0.195 | +710 | +729 | +716 | +713 | +721 | 3.91×10¹⁴ |
| 300 | 3×10¹⁸ | −0.166 | +615 | +635 | +622 | +618 | +626 | 1.17×10¹⁵ |
| 300 | 10¹⁹ | −0.135 | +511 | +531 | +518 | +514 | +522 | 3.90×10¹⁵ |
| 300 | 3×10¹⁹ | −0.106 | +416 | +436 | +423 | +419 | +427 | 1.17×10¹⁶ |
| 300 | 10²⁰ | −0.075 | +311 | +330 | +318 | +314 | +322 | 3.82×10¹⁶ |
| 300 | 3×10²⁰ | −0.045 | +211 | +232 | +221 | +215 | +224 | 1.09×10¹⁷ |
| 300 | 10²¹ | −0.007 | +90 | +112 | +108 | +94 | +105 | 2.94×10¹⁷ |
| 600 | 10¹⁷ | −0.537 | +937 | +960 | +995 | +942 | +945 | 1.72×10¹³ |
| 600 | 3×10¹⁷ | −0.480 | +842 | +866 | +900 | +847 | +851 | 5.17×10¹³ |
| 600 | 10¹⁸ | −0.418 | +738 | +762 | +796 | +744 | +747 | 1.72×10¹⁴ |
| 600 | 3×10¹⁸ | −0.361 | +644 | +667 | +702 | +649 | +652 | 5.17×10¹⁴ |
| 600 | 10¹⁹ | −0.299 | +540 | +564 | +598 | +545 | +548 | 1.72×10¹⁵ |
| 600 | 3×10¹⁹ | −0.242 | +445 | +469 | +503 | +450 | +453 | 5.14×10¹⁵ |
| 600 | 10²⁰ | −0.179 | +341 | +365 | +400 | +346 | +349 | 1.69×10¹⁶ |
| 600 | 3×10²⁰ | −0.120 | +244 | +269 | +307 | +249 | +252 | 4.83×10¹⁶ |
| 600 | 10²¹ | −0.051 | +133 | +162 | +210 | +140 | +142 | 1.36×10¹⁷ |
| 900 | 10¹⁷ | −0.837 | +978 | +1012 | +1086 | +987 | +987 | 9.62×10¹² |
| 900 | 3×10¹⁷ | −0.752 | +883 | +917 | +991 | +892 | +893 | 2.89×10¹³ |
| 900 | 10¹⁸ | −0.659 | +779 | +813 | +887 | +788 | +789 | 9.62×10¹³ |
| 900 | 3×10¹⁸ | −0.574 | +685 | +719 | +793 | +694 | +694 | 2.88×10¹⁴ |
| 900 | 10¹⁹ | −0.480 | +581 | +615 | +689 | +590 | +590 | 9.60×10¹⁴ |
| 900 | 3×10¹⁹ | −0.395 | +486 | +520 | +595 | +495 | +496 | 2.87×10¹⁵ |
| 900 | 10²⁰ | −0.301 | +382 | +417 | +492 | +392 | +392 | 9.46×10¹⁵ |
| 900 | 3×10²⁰ | −0.214 | +287 | +322 | +399 | +297 | +297 | 2.74×10¹⁶ |
| 900 | 10²¹ | −0.115 | +183 | +221 | +303 | +194 | +193 | 8.11×10¹⁶ |

With four different tenths of the k-points left out of the fit, the mean S at 300 K and 10¹⁹ holes per cm³ is +513.9, +514.0, +514.1 and +514.0.

With electrons, which are too heavy for band transport, so that these are formal values, BoltzTraP2's sums give the following, with S in μV/K:

| T (K) | Net doping per cm³ | Fermi level into the band (eV) | S xx | S yy | S zz | Mean S | Mean S in the second model | σ/τ (S/(m s)) |
| --- | --- | --- | --- | --- | --- | --- | --- | --- |
| 300 | 10¹⁷ | −0.214 | −862 | −860 | −796 | −857 | −818 | 2.51×10¹⁴ |
| 300 | 3×10¹⁷ | −0.185 | −767 | −766 | −702 | −762 | −723 | 7.54×10¹⁴ |
| 300 | 10¹⁸ | −0.154 | −664 | −662 | −598 | −658 | −619 | 2.51×10¹⁵ |
| 300 | 3×10¹⁸ | −0.126 | −569 | −567 | −503 | −564 | −525 | 7.53×10¹⁵ |
| 300 | 10¹⁹ | −0.094 | −465 | −463 | −399 | −460 | −421 | 2.50×10¹⁶ |
| 300 | 3×10¹⁹ | −0.066 | −370 | −369 | −305 | −365 | −327 | 7.43×10¹⁶ |
| 300 | 10²⁰ | −0.033 | −266 | −264 | −201 | −261 | −224 | 2.39×10¹⁷ |
| 300 | 3×10²⁰ | −0.001 | −169 | −167 | −105 | −164 | −131 | 6.45×10¹⁷ |
| 300 | 10²¹ | +0.044 | −53 | −50 | −15 | −49 | −22 | 1.46×10¹⁸ |
| 600 | 10¹⁷ | −0.477 | −894 | −890 | −993 | −894 | −882 | 1.25×10¹⁴ |
| 600 | 3×10¹⁷ | −0.420 | −799 | −795 | −898 | −800 | −787 | 3.74×10¹⁴ |
| 600 | 10¹⁸ | −0.358 | −695 | −691 | −795 | −696 | −684 | 1.25×10¹⁵ |
| 600 | 3×10¹⁸ | −0.301 | −600 | −597 | −700 | −601 | −589 | 3.74×10¹⁵ |
| 600 | 10¹⁹ | −0.239 | −497 | −493 | −597 | −498 | −485 | 1.24×10¹⁶ |
| 600 | 3×10¹⁹ | −0.182 | −402 | −398 | −504 | −403 | −390 | 3.70×10¹⁶ |
| 600 | 10²⁰ | −0.118 | −297 | −293 | −407 | −298 | −287 | 1.20×10¹⁷ |
| 600 | 3×10²⁰ | −0.057 | −199 | −195 | −330 | −201 | −192 | 3.33×10¹⁷ |
| 600 | 10²¹ | +0.020 | −84 | −78 | −287 | −90 | −92 | 8.32×10¹⁷ |
| 900 | 10¹⁷ | −0.749 | −920 | −912 | −1085 | −928 | −928 | 8.45×10¹³ |
| 900 | 3×10¹⁷ | −0.664 | −825 | −817 | −990 | −833 | −834 | 2.54×10¹⁴ |
| 900 | 10¹⁸ | −0.571 | −721 | −714 | −886 | −729 | −730 | 8.45×10¹⁴ |
| 900 | 3×10¹⁸ | −0.486 | −626 | −619 | −792 | −634 | −635 | 2.53×10¹⁵ |
| 900 | 10¹⁹ | −0.392 | −523 | −515 | −688 | −531 | −532 | 8.43×10¹⁵ |
| 900 | 3×10¹⁹ | −0.306 | −428 | −420 | −594 | −436 | −437 | 2.51×10¹⁶ |
| 900 | 10²⁰ | −0.212 | −323 | −316 | −492 | −332 | −334 | 8.22×10¹⁶ |
| 900 | 3×10²⁰ | −0.122 | −227 | −219 | −401 | −237 | −241 | 2.33×10¹⁷ |
| 900 | 10²¹ | −0.011 | −120 | −109 | −303 | −135 | −146 | 6.35×10¹⁷ |

With four different tenths of the k-points left out of the fit, the mean S at 300 K and 10¹⁹ electrons per cm³ is −459.9, −459.9, −460.0 and −460.1.

### Limits

The error bar on a Seebeck coefficient from the bands alone is its largest change when a tenth of the k-points is left out of the fit. That covers the sampling alone, and not the functional or the model. No power factor is given for holes. The holes' conductivity mass is over 3 electron masses, so they would go only about an atomic spacing between collisions, and band transport doesn't describe them. No power factor is given for electrons. The electrons' conductivity mass is over 3 electron masses, so they would go only about an atomic spacing between collisions, and band transport doesn't describe them. The holes are so heavy that they may hop, and the Seebeck coefficient of a band then doesn't apply. The electrons are so heavy that they may hop, and the Seebeck coefficient of a band then doesn't apply. The bands are taken as rigid, and as they are at 0 K. Whether the crystal can be doped so far, or survives these temperatures, isn't decided here.
